# Absorption with the atoms in motion: CaTi2V4O15, polymorph S12

The nominal charges in CaTi2V4O15 are Ca +2, Ti +4, V +5 and O -2.

## Absorption with the atoms in motion, of CaTi2V4O15 in polymorph S12

Structure: S12 (C2), 22 atoms

Displacing a supercell's atoms lets light drive transitions that the static crystal forbids, by momentum or by symmetry, and it shifts and smears the allowed ones. So the independent-particle spectrum of the main supercell of 88 atoms, from the calculation of the gap against temperature, is compared at rest and as displaced for 300 K. Each is VASP's, in r²SCAN+rVV10 at the held density, on a 2×3×2 mesh of 6 distinct wave vectors, with Gaussians of 0.1 eV. It is used up to 4.94 eV, within which the empty bands cover every transition. The density comes from one wave vector and the mesh need not have the crystal's symmetry, so directions that should be alike can differ a little.

### At rest

The least gap on the mesh is 2.9056 eV. VASP printed these diagonal components:

```
  frequency dependent IMAGINARY DIELECTRIC FUNCTION (independent particle, no local field effects) density-density
     E(ev)      X         Y         Z
    2.000000    0.000000    0.000000    0.000000
    2.100000    0.000000    0.000000    0.000000
    2.200000    0.000000    0.000000    0.000000
    2.300000    0.000000    0.000000    0.000000
    2.400000    0.000000    0.000000    0.000000
    2.500000    0.000000    0.000000    0.000000
    2.600000    0.000000    0.000000    0.000000
    2.700000    0.000009    0.000009    0.000002
    2.800000    0.001245    0.000938    0.000257
    2.900000    0.033936    0.017220    0.007593
    3.000000    0.266967    0.119429    0.060793
    3.100000    0.998941    0.689299    0.204476
    3.200000    2.376135    1.829677    0.484332
    3.300000    2.814664    3.062253    0.730749
    3.400000    2.304085    3.786600    1.028177
    3.500000    2.585331    4.118502    1.667086
    3.600000    3.183354    4.711925    2.416614
    3.700000    3.745229    5.100275    3.127440
    3.800000    4.311416    5.748163    3.719999
    3.900000    5.088903    7.156627    3.939610
    4.000000    5.620147    8.333563    3.738389
    4.100000    6.170426    8.915737    3.723663
    4.200000    7.590769    8.722706    4.682212
    4.300000    8.963075    8.785394    5.903175
    4.400000    8.623594    8.554526    6.924014
    4.500000    8.215335    8.771565    7.780987
    4.600000    7.936812    7.602234    8.426975
    4.700000    7.508017    5.961259    8.206939
    4.800000    7.079823    5.463968    7.647114
    4.900000    6.115735    5.355011    7.321848
```

### At 300 K, pattern 1, forward

The least gap on the mesh is 2.6474 eV. VASP printed these diagonal components:

```
  frequency dependent IMAGINARY DIELECTRIC FUNCTION (independent particle, no local field effects) density-density
     E(ev)      X         Y         Z
    2.000000    0.000000    0.000000    0.000000
    2.100000    0.000000    0.000000    0.000000
    2.200000    0.000000    0.000000    0.000000
    2.300000    0.000000    0.000000    0.000000
    2.400000    0.000037    0.000024    0.000005
    2.500000    0.003073    0.002042    0.000434
    2.600000    0.040137    0.028261    0.005553
    2.700000    0.132872    0.100547    0.022288
    2.800000    0.315411    0.266190    0.072375
    2.900000    0.606851    0.627291    0.164730
    3.000000    1.090658    1.038982    0.324350
    3.100000    1.581333    1.674367    0.534003
    3.200000    2.184383    2.841585    0.779672
    3.300000    2.679268    3.507134    1.091532
    3.400000    2.697094    4.055878    1.536168
    3.500000    3.010917    5.099593    1.900280
    3.600000    3.876667    6.015500    2.337634
    3.700000    4.452617    6.330314    2.835206
    3.800000    4.876136    6.630729    3.202671
    3.900000    5.431851    7.056955    3.716167
    4.000000    5.995267    7.706926    4.351072
    4.100000    6.430986    7.757769    5.032457
    4.200000    7.045436    7.568012    5.746845
    4.300000    7.567094    7.317065    6.316937
    4.400000    7.702550    7.075002    6.440549
    4.500000    7.313493    6.830230    6.761528
    4.600000    7.206215    6.329493    7.147374
    4.700000    7.047669    5.820065    7.253922
    4.800000    6.756071    5.530658    6.977236
    4.900000    6.367269    5.188263    6.461864
```

### At 300 K, pattern 1, reversed

The least gap on the mesh is 2.7021 eV. VASP printed these diagonal components:

```
  frequency dependent IMAGINARY DIELECTRIC FUNCTION (independent particle, no local field effects) density-density
     E(ev)      X         Y         Z
    2.000000    0.000000    0.000000    0.000000
    2.100000    0.000000    0.000000    0.000000
    2.200000    0.000000    0.000000    0.000000
    2.300000    0.000000    0.000000    0.000000
    2.400000    0.000001    0.000000    0.000000
    2.500000    0.000214    0.000126    0.000023
    2.600000    0.011667    0.008905    0.001366
    2.700000    0.122163    0.114061    0.017780
    2.800000    0.379318    0.368974    0.081739
    2.900000    0.790607    0.646978    0.215344
    3.000000    1.180521    1.064108    0.352763
    3.100000    1.465881    1.580708    0.598612
    3.200000    1.916766    2.422581    1.030543
    3.300000    2.464798    3.484558    1.412448
    3.400000    2.821268    4.232216    1.924884
    3.500000    3.384302    4.758345    2.553702
    3.600000    3.954995    5.302470    3.226150
    3.700000    4.466317    5.860710    3.711032
    3.800000    4.914172    6.532981    4.052187
    3.900000    5.561349    7.164047    4.456554
    4.000000    6.240212    7.240193    5.004342
    4.100000    6.974627    7.554388    5.468345
    4.200000    7.436231    7.816987    5.591071
    4.300000    7.644039    7.718777    6.029373
    4.400000    7.672034    7.136947    6.512872
    4.500000    7.326678    6.444628    6.560119
    4.600000    6.767564    6.172961    6.816622
    4.700000    6.363859    6.156737    6.767937
    4.800000    6.060352    6.038810    6.661665
    4.900000    5.728711    5.676372    6.478202
```

### At 300 K, pattern 2, forward

The least gap on the mesh is 2.2910 eV. VASP printed these diagonal components:

```
  frequency dependent IMAGINARY DIELECTRIC FUNCTION (independent particle, no local field effects) density-density
     E(ev)      X         Y         Z
    2.000000    0.000004    0.000001    0.000000
    2.100000    0.000804    0.000124    0.000014
    2.200000    0.021489    0.003507    0.000534
    2.300000    0.084654    0.017686    0.005009
    2.400000    0.080225    0.041828    0.015347
    2.500000    0.119997    0.116109    0.035840
    2.600000    0.227919    0.181116    0.074759
    2.700000    0.356970    0.322955    0.132560
    2.800000    0.624747    0.594567    0.211800
    2.900000    1.056804    0.983071    0.360643
    3.000000    1.426535    1.364195    0.579920
    3.100000    1.769713    1.932743    0.822128
    3.200000    2.261412    2.743063    1.088409
    3.300000    2.533929    3.904348    1.524935
    3.400000    3.033265    4.477663    1.910327
    3.500000    3.622712    4.619147    2.320898
    3.600000    3.940660    5.353550    2.661164
    3.700000    4.317420    6.434917    2.996001
    3.800000    5.131328    7.037997    3.708450
    3.900000    6.095043    7.197442    4.412620
    4.000000    7.004253    7.663661    4.760332
    4.100000    7.418785    7.785856    5.087315
    4.200000    7.442313    7.550776    5.390355
    4.300000    7.717047    7.102264    5.652535
    4.400000    7.468072    6.726483    5.933896
    4.500000    6.980848    6.551011    6.370448
    4.600000    6.799818    6.187702    6.620162
    4.700000    6.756116    5.648556    6.737356
    4.800000    6.550883    5.382731    6.678901
    4.900000    5.921595    5.045978    6.372498
```

### At 300 K, pattern 2, reversed

The least gap on the mesh is 2.5262 eV. VASP printed these diagonal components:

```
  frequency dependent IMAGINARY DIELECTRIC FUNCTION (independent particle, no local field effects) density-density
     E(ev)      X         Y         Z
    2.000000    0.000000    0.000000    0.000000
    2.100000    0.000000    0.000000    0.000000
    2.200000    0.000000    0.000000    0.000000
    2.300000    0.000020    0.000014    0.000019
    2.400000    0.001510    0.001061    0.001298
    2.500000    0.025914    0.015221    0.014501
    2.600000    0.141275    0.085306    0.040845
    2.700000    0.324011    0.265190    0.089726
    2.800000    0.488738    0.466462    0.202985
    2.900000    0.725052    0.763521    0.403068
    3.000000    0.996700    1.194058    0.689296
    3.100000    1.412568    1.892208    0.908514
    3.200000    2.024548    2.875296    1.171533
    3.300000    2.438712    3.652153    1.582039
    3.400000    2.906110    4.211496    2.003589
    3.500000    3.439136    4.594288    2.476116
    3.600000    3.912041    5.472229    2.714389
    3.700000    4.332624    6.117584    3.097998
    3.800000    4.840322    6.658346    3.586100
    3.900000    5.469454    6.857550    4.016007
    4.000000    6.203695    6.690832    4.598611
    4.100000    6.302662    6.879923    5.258996
    4.200000    6.561177    7.372512    5.671644
    4.300000    6.893224    7.823908    5.893723
    4.400000    6.766238    7.676307    6.220223
    4.500000    6.695647    7.119949    6.626210
    4.600000    6.816209    6.484074    6.907041
    4.700000    6.748244    6.270392    6.764928
    4.800000    6.528616    6.015918    6.807491
    4.900000    6.293211    5.508329    6.842440
```

### The onset and the weight

VASP's data file has the same curves more finely. Averaged over the three directions, over steps of 0.02 eV, and over each pair of arrangements, they are:

```
E (eV), at rest, pattern 1, pattern 2
2.08 0.0000 0.0000 0.0001
2.10 0.0000 0.0000 0.0002
2.12 0.0000 0.0000 0.0004
2.14 0.0000 0.0000 0.0008
2.16 0.0000 0.0000 0.0015
2.18 0.0000 0.0000 0.0026
2.20 0.0000 0.0000 0.0043
2.22 0.0000 0.0000 0.0066
2.24 0.0000 0.0000 0.0093
2.26 0.0000 0.0000 0.0124
2.28 0.0000 0.0000 0.0153
2.30 0.0000 0.0000 0.0179
2.32 0.0000 0.0000 0.0197
2.34 0.0000 0.0000 0.0209
2.36 0.0000 0.0000 0.0216
2.38 0.0000 0.0000 0.0223
2.40 0.0000 0.0000 0.0236
2.42 0.0000 0.0000 0.0262
2.44 0.0000 0.0001 0.0304
2.46 0.0000 0.0002 0.0366
2.48 0.0000 0.0005 0.0447
2.50 0.0000 0.0010 0.0547
2.52 0.0000 0.0020 0.0661
2.54 0.0000 0.0037 0.0788
2.56 0.0000 0.0063 0.0927
2.58 0.0000 0.0104 0.1081
2.60 0.0000 0.0161 0.1253
2.62 0.0000 0.0240 0.1449
2.64 0.0000 0.0344 0.1670
2.66 0.0000 0.0477 0.1918
2.68 0.0000 0.0646 0.2191
2.70 0.0000 0.0852 0.2487
2.72 0.0000 0.1099 0.2802
2.74 0.0001 0.1387 0.3138
2.76 0.0001 0.1714 0.3497
2.78 0.0004 0.2077 0.3888
2.80 0.0008 0.2476 0.4318
2.82 0.0018 0.2912 0.4797
2.84 0.0035 0.3390 0.5325
2.86 0.0066 0.3913 0.5901
2.88 0.0118 0.4480 0.6516
2.90 0.0198 0.5088 0.7154
2.92 0.0319 0.5727 0.7804
2.94 0.0492 0.6386 0.8454
2.96 0.0733 0.7057 0.9101
2.98 0.1061 0.7734 0.9752
3.00 0.1499 0.8420 1.0420
3.02 0.2074 0.9120 1.1122
3.04 0.2817 0.9847 1.1876
3.06 0.3758 1.0619 1.2696
3.08 0.4923 1.1462 1.3593
3.10 0.6323 1.2399 1.4568
3.12 0.7950 1.3452 1.5617
3.14 0.9768 1.4627 1.6730
3.16 1.1713 1.5908 1.7890
3.18 1.3698 1.7257 1.9077
3.20 1.5624 1.8624 2.0273
3.22 1.7399 1.9954 2.1466
3.24 1.8951 2.1208 2.2644
3.26 2.0237 2.2365 2.3805
3.28 2.1251 2.3423 2.4945
3.30 2.2012 2.4395 2.6058
3.32 2.2555 2.5304 2.7135
3.34 2.2930 2.6171 2.8165
3.36 2.3200 2.7023 2.9137
3.38 2.3441 2.7884 3.0047
3.40 2.3739 2.8783 3.0902
3.42 2.4177 2.9745 3.1720
3.44 2.4817 3.0794 3.2528
3.46 2.5675 3.1941 3.3352
3.48 2.6724 3.3187 3.4214
3.50 2.7907 3.4515 3.5123
3.52 2.9161 3.5896 3.6078
3.54 3.0440 3.7289 3.7066
3.56 3.1731 3.8656 3.8070
3.58 3.3040 3.9961 3.9080
3.60 3.4373 4.1183 4.0091
3.62 3.5707 4.2314 4.1108
3.64 3.6981 4.3356 4.2146
3.66 3.8123 4.4323 4.3217
3.68 3.9090 4.5230 4.4332
3.70 3.9907 4.6092 4.5497
3.72 4.0681 4.6925 4.6706
3.74 4.1569 4.7747 4.7945
3.76 4.2716 4.8578 4.9192
3.78 4.4188 4.9440 5.0418
3.80 4.5941 5.0352 5.1600
3.82 4.7838 5.1325 5.2722
3.84 4.9698 5.2358 5.3781
3.86 5.1368 5.3437 5.4791
3.88 5.2776 5.4539 5.5773
3.90 5.3941 5.5644 5.6747
3.92 5.4949 5.6736 5.7727
3.94 5.5908 5.7807 5.8712
3.96 5.6895 5.8857 5.9691
3.98 5.7929 5.9887 6.0640
4.00 5.8970 6.0895 6.1530
4.02 5.9944 6.1875 6.2336
4.04 6.0788 6.2818 6.3038
4.06 6.1483 6.3716 6.3631
4.08 6.2085 6.4564 6.4127
4.10 6.2710 6.5361 6.4554
4.12 6.3512 6.6109 6.4946
4.14 6.4618 6.6811 6.5336
4.16 6.6096 6.7470 6.5747
4.18 6.7922 6.8090 6.6187
4.20 6.9991 6.8672 6.6648
4.22 7.2151 6.9219 6.7114
4.24 7.4234 6.9731 6.7558
4.26 7.6097 7.0205 6.7949
4.28 7.7641 7.0629 6.8259
4.30 7.8815 7.0983 6.8464
4.32 7.9614 7.1239 6.8550
4.34 8.0075 7.1370 6.8522
4.36 8.0274 7.1356 6.8398
4.38 8.0322 7.1192 6.8207
4.40 8.0347 7.0893 6.7986
4.42 8.0474 7.0490 6.7767
4.44 8.0789 7.0029 6.7577
4.46 8.1303 6.9556 6.7430
4.48 8.1940 6.9115 6.7323
4.50 8.2545 6.8732 6.7240
4.52 8.2924 6.8414 6.7155
4.54 8.2897 6.8147 6.7040
4.56 8.2362 6.7907 6.6873
4.58 8.1318 6.7664 6.6643
4.60 7.9872 6.7398 6.6356
4.62 7.8198 6.7100 6.6034
4.64 7.6485 6.6770 6.5705
4.66 7.4881 6.6420 6.5396
4.68 7.3471 6.6056 6.5121
4.70 7.2264 6.5683 6.4877
4.72 7.1216 6.5298 6.4644
4.74 7.0254 6.4889 6.4392
4.76 6.9308 6.4440 6.4092
4.78 6.8328 6.3938 6.3721
4.80 6.7301 6.3371 6.3269
4.82 6.6246 6.2740 6.2736
4.84 6.5207 6.2055 6.2128
4.86 6.4238 6.1332 6.1456
4.88 6.3380 6.0587 6.0731
4.90 6.2649 5.9835 5.9973
4.92 6.2028 5.9080 5.9201
```

Each is summed from zero, a row standing for 0.01 eV on either side, and the table gives the photon energy by which the area reaches each value. Areas are used since the mesh leaves spikes in the curve itself.

| Area under ε₂ from zero (eV) | Reached at rest by (eV) | At 300 K, pattern 1 (eV) | At 300 K, pattern 2 (eV) | Shift (meV) |
| --- | --- | --- | --- | --- |
| 0.01 | 3.014 | 2.744 | 2.546 | −369 ± 99 |
| 0.03 | 3.077 | 2.832 | 2.684 | −319 ± 74 |
| 0.1 | 3.163 | 2.968 | 2.864 | −247 ± 52 |
| 0.3 | 3.280 | 3.152 | 3.075 | −166 ± 38 |
| 1 | 3.558 | 3.445 | 3.391 | −140 ± 27 |
| 3 | 3.999 | 3.899 | 3.867 | −116 ± 16 |

The area in each window, in eV, shows how the motion changes the absorption there.

| Window (eV) | At rest | At 300 K |
| --- | --- | --- |
| 2.0 to 2.5 | 0.0000 | 0.0035 ± 0.0034 |
| 2.5 to 3.0 | 0.0076 | 0.1650 ± 0.0398 |
| 3.0 to 3.5 | 0.8209 | 1.0993 ± 0.0454 |
| 3.5 to 4.0 | 2.1768 | 2.4171 ± 0.0058 |
| 4.0 to 4.5 | 3.6280 | 3.3683 ± 0.0443 |

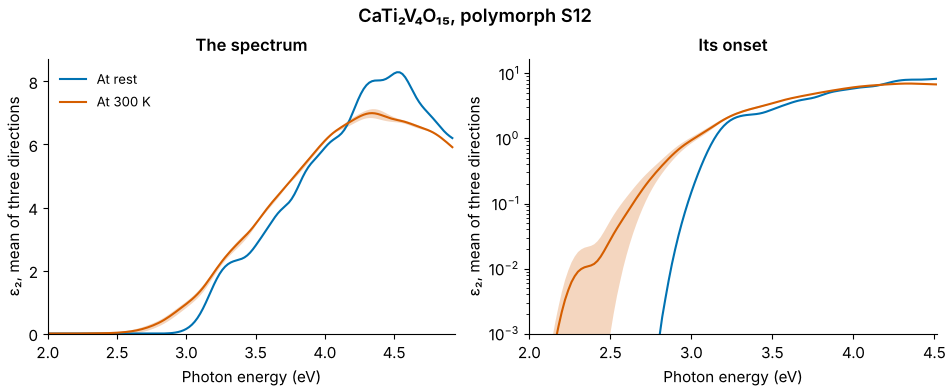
The imaginary part of the permittivity in a supercell of 88 atoms, at rest and displaced as at 300 K, on a linear and a logarithmic scale. The shading spans the two pairs of arrangements. Both curves have the same Gaussian smearing of 0.1 eV.

### Limits

The mesh's least gap at rest is 2.91 eV, against 2.86 eV at the wave vectors where the gap's shift is followed. A mesh this coarse can leave false peaks in either curve, and no finer one was tried.

The smallest areas can follow the smearing's tail and each arrangement's outermost levels, whose least gaps on the mesh are 2.65, 2.70, 2.29 and 2.53 eV. Those depend on the supercell's size, so these shifts aren't the gap's.

Electrons and holes don't interact, the gap is that of r²SCAN+rVV10, and spin–orbit coupling, thermal expansion and polar waves longer than the supercell are left out.

The bars are half the difference between two pairs of arrangements, and at least one in the last digit. They cover sampling alone, and two pairs can agree by chance.

The displacements are those of PET-MAD's harmonic phonons, and DFT's restoring work on them is 1.10 times the harmonic one.

### Wall time and hardware

VASP, r²SCAN+rVV10, self-consistent density and optical spectrum of a supercell of 88 atoms: 41 min of wall time in one run, on 60 virtual x86-64 CPUs of shared hosts, with one rank on each or on every other one
VASP, r²SCAN+rVV10, self-consistent density and optical spectrum of a supercell of 88 atoms: a median of 54 min of wall time each (41 to 66 over 4 runs, to the nearest minute), on 16 virtual x86-64 CPUs of shared hosts
